# The vibrations of TiXeO3

The nominal charges in TiXeO3 are Ti +4, Xe +2 and O -2. These are the harmonic vibrations of its low states, in a learned interatomic potential.

## S1, at 0.0 meV/atom

Harmonic phonons, in a supercell of 120 atoms: the mean frequency is 9.49 THz and the highest 47.77 THz.
This small supercell only interpolates most wave vectors, so imaginary modes in it are weak evidence of instability. They came out at q = (0, 0.5, 0.5), 3.44i THz (its cell is too large to follow); q = (0, 0.5, 0), 3.44i THz (its cell is too large to follow); q = (0.5, 0, 0.5), 2.00i THz (its cell is too large to follow); q = (0.5, 0, 0), 2.00i THz (its cell is too large to follow).
On the mesh, 0.6% of the modes came out below 0.3i THz. Imaginary modes count as real in what follows.
The zero-point energy is 59.1 meV/atom. The vibrational free energy is -8.2 meV/atom at 300 K and -316.6 at 900 K, with entropies of 4.27 and 7.21 k per atom.

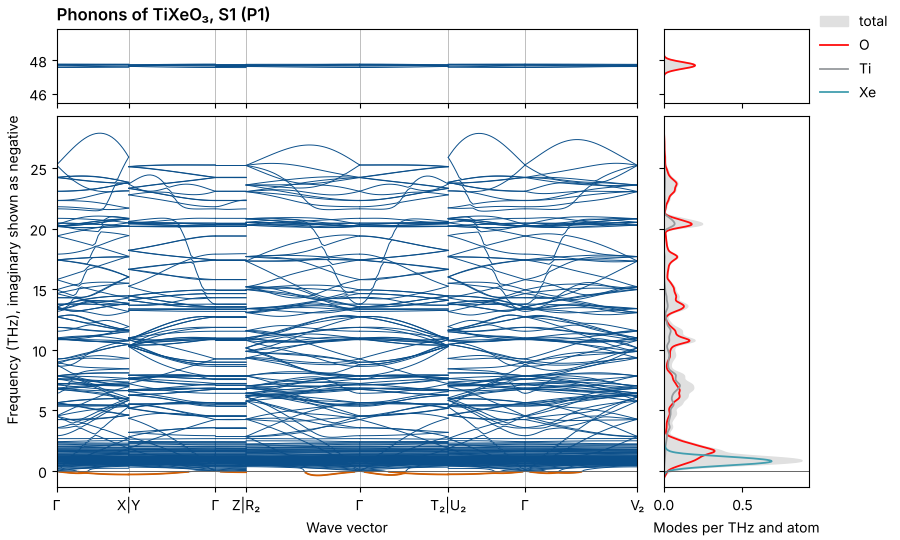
The phonon dispersion of S1, the lowest state, and its density of states by element, from finite displacements in a supercell of 960 atoms in the learned potential, with no splitting of longitudinal and transverse optical modes at Γ (the frequency axis is broken). The softest mode is 0.36i THz, too little to call it unstable. The top tenth of the frequency range, which ends near 47.8 THz, is 100% O by kinetic energy, and the lowest 15% of the modes are 78% Xe and 21% O.

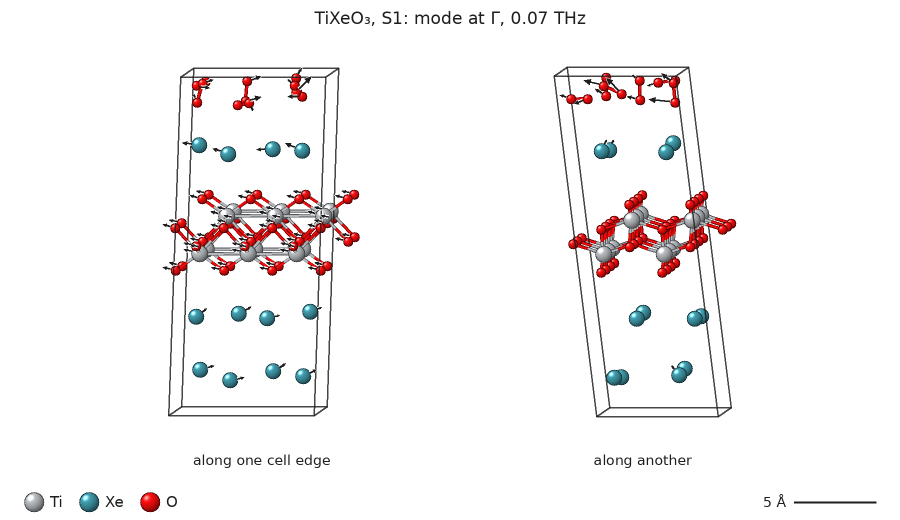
The lowest optical mode at Γ, in S1: 0.07 THz (2 cm⁻¹). By kinetic energy it is 50% Xe, 30% O and 20% Ti. The arrows give the atoms' displacements, much enlarged and seen along two edges of the cell. Those under 15% of the largest are left out.

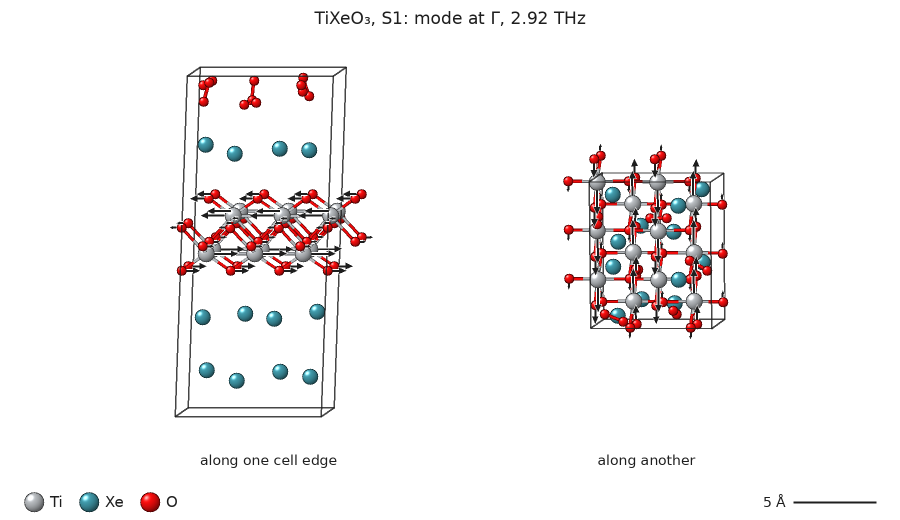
The mode at Γ in which Ti carries most of the motion, in S1: 2.92 THz (97 cm⁻¹). By kinetic energy it is 88% Ti and 12% O. The arrows give the atoms' displacements, much enlarged and seen along two edges of the cell. Those under 15% of the largest are left out.

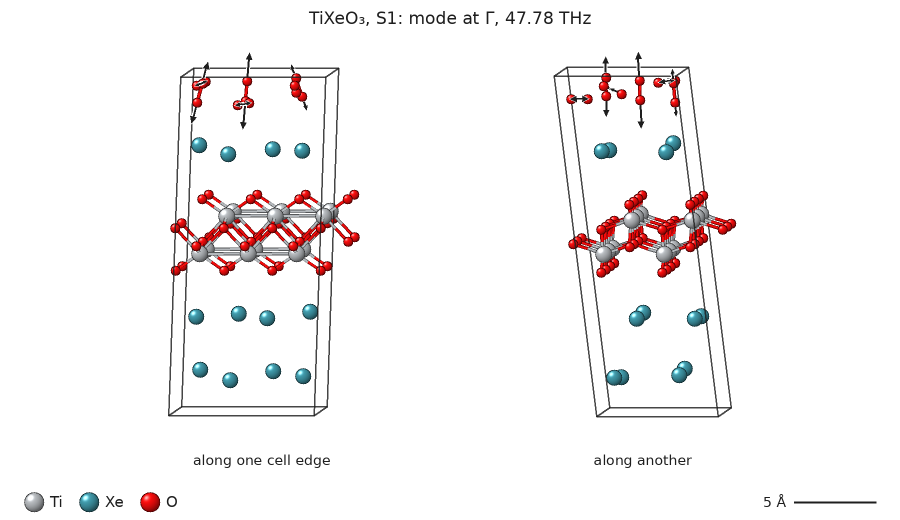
The highest mode at Γ, in S1: 47.78 THz (1594 cm⁻¹). By kinetic energy it is 100% O. The arrows give the atoms' displacements, much enlarged and seen along two edges of the cell. Those under 15% of the largest are left out.

## S2, at 0.0 meV/atom

Harmonic phonons, in a supercell of 120 atoms: the mean frequency is 9.51 THz and the highest 47.76 THz.
This small supercell only interpolates most wave vectors, so imaginary modes in it are weak evidence of instability. They came out at q = (0, 0.5, 0.5), 3.43i THz (its cell is too large to follow); q = (0, 0.5, 0), 3.43i THz (its cell is too large to follow); q = (0.5, 0, 0), 1.94i THz (its cell is too large to follow); q = (0.5, 0, 0.5), 1.94i THz (its cell is too large to follow).
On the mesh, 0.5% of the modes came out below 0.3i THz. Imaginary modes count as real in what follows.
The zero-point energy is 59.1 meV/atom. The vibrational free energy is -7.2 meV/atom at 300 K and -313.6 at 900 K, with entropies of 4.23 and 7.18 k per atom.

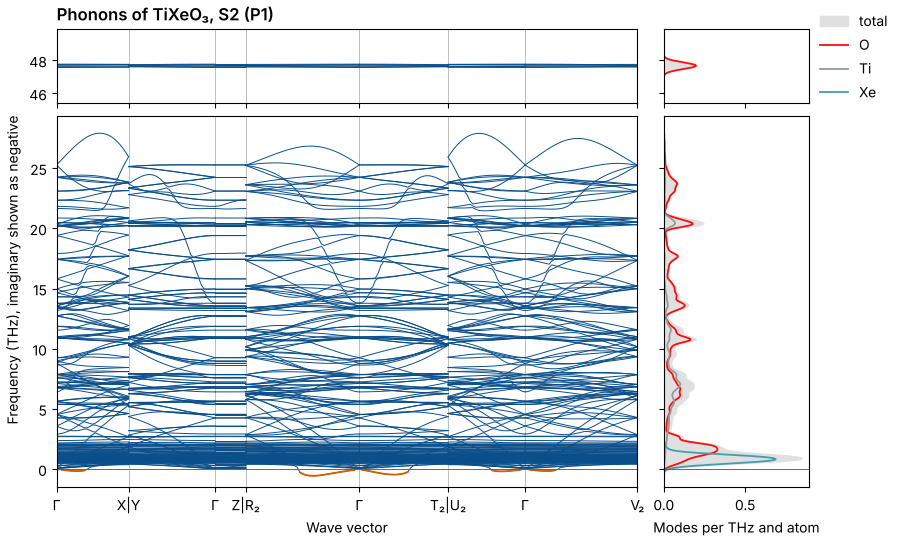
The phonon dispersion of S2, at 0.0 meV/atom, and its density of states by element, from finite displacements in a supercell of 960 atoms in the learned potential, with no splitting of longitudinal and transverse optical modes at Γ (the frequency axis is broken). A branch dips to 0.56i THz, but only where it is interpolated: at the wave vectors that the supercell holds, none is imaginary. The search's smaller supercell had given 3.43i THz at q = (0, 0.5, 0.5), which this one doesn't bear out. The top tenth of the frequency range, which ends near 47.8 THz, is 100% O by kinetic energy, and the lowest 15% of the modes are 81% Xe and 18% O.

## S3, at +1.1 meV/atom

Harmonic phonons, in a supercell of 120 atoms: the mean frequency is 9.51 THz and the highest 47.69 THz.
This small supercell only interpolates most wave vectors, so imaginary modes in it are weak evidence of instability. They came out at q = (0, 0.5, 0.5), 3.48i THz (its cell is too large to follow); q = (0, 0.5, 0), 3.48i THz (its cell is too large to follow); q = (0.5, 0, 0.5), 2.04i THz (its cell is too large to follow); q = (0.5, 0, 0), 2.04i THz (its cell is too large to follow).
On the mesh, 0.5% of the modes came out below 0.3i THz. Imaginary modes count as real in what follows.
The zero-point energy is 59.1 meV/atom. The vibrational free energy is -7.6 meV/atom at 300 K and -314.7 at 900 K, with entropies of 4.25 and 7.19 k per atom.

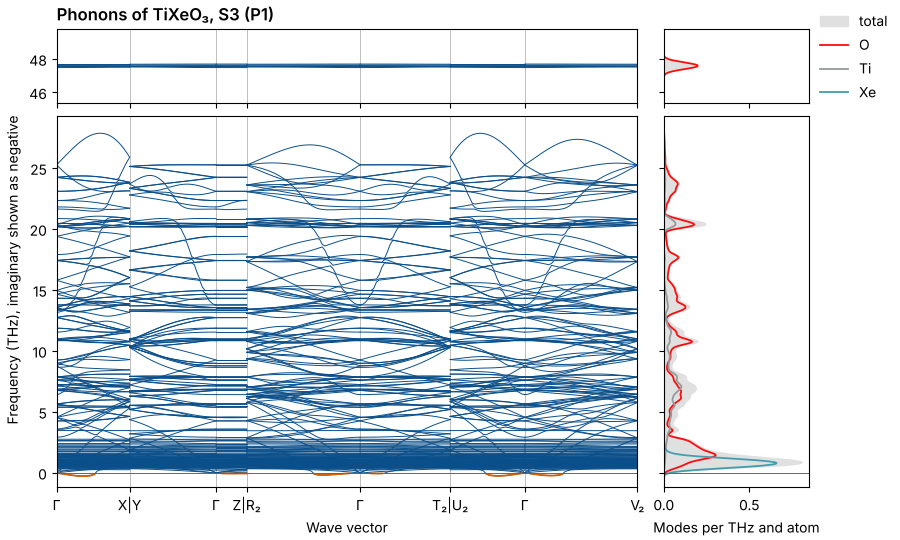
The phonon dispersion of S3, at +1.1 meV/atom, and its density of states by element, from finite displacements in a supercell of 960 atoms in the learned potential, with no splitting of longitudinal and transverse optical modes at Γ (the frequency axis is broken). A branch dips to 0.28i THz, but only where it is interpolated: at the wave vectors that the supercell holds, none is imaginary. The search's smaller supercell had given 3.48i THz at q = (0, 0.5, 0.5), which this one doesn't bear out. The top tenth of the frequency range, which ends near 47.7 THz, is 100% O by kinetic energy, and the lowest 15% of the modes are 83% Xe and 17% O.
